# The vibrations of Be6Si2SeCl24

The nominal charges in Be6Si2SeCl24 are Be +2, Si +4, Se +4 and Cl -1. These are the harmonic vibrations of its low states, in a learned interatomic potential.

## S1, at 0.0 meV/atom

Harmonic phonons, in a supercell of 66 atoms: the mean frequency is 7.80 THz and the highest 21.95 THz.
This small supercell only interpolates most wave vectors, so imaginary modes in it are weak evidence of instability. They came out at q = (0, 0.5, 0.5), 0.34i THz (its cell is too large to follow).
The zero-point energy is 48.4 meV/atom. The vibrational free energy is -3.3 meV/atom at 300 K and -285.9 at 900 K, with entropies of 3.70 and 6.76 k per atom.

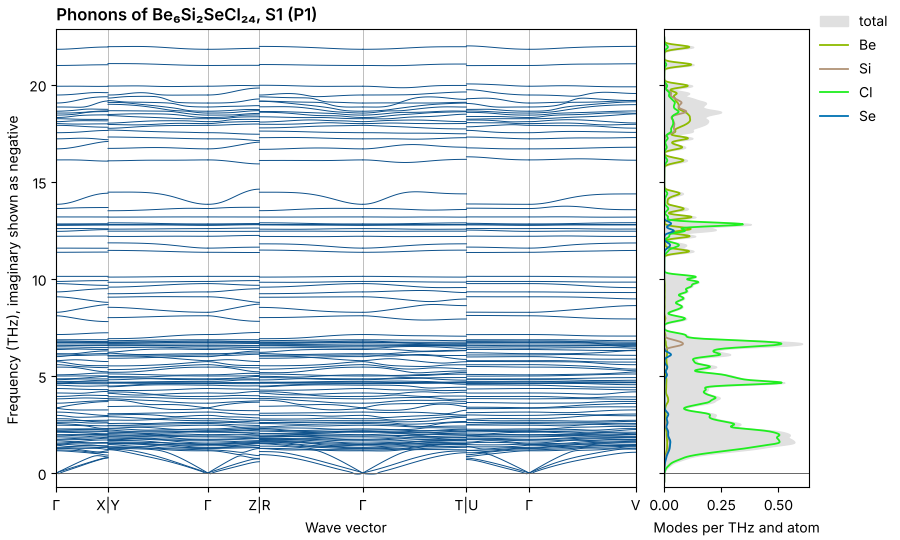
The phonon dispersion of S1, the lowest state, and its density of states by element, from finite displacements in a supercell of 528 atoms in the learned potential, with no splitting of longitudinal and transverse optical modes at Γ. No branch is imaginary by more than 0.1i THz. The search's smaller supercell had given 0.34i THz at q = (0, 0.5, 0.5), which this one doesn't bear out. The top tenth of the frequency range, which ends near 22.0 THz, is 87% Be by kinetic energy, and the lowest 15% of the modes are 87% Cl.

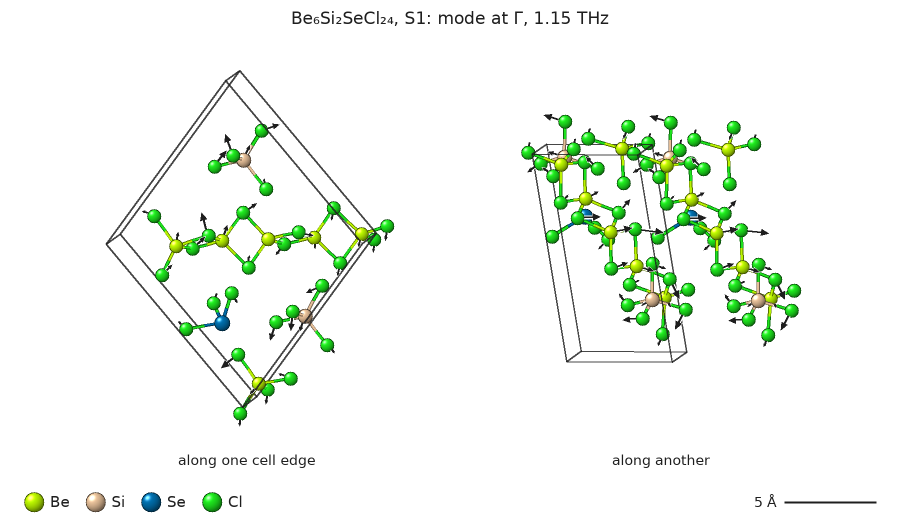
The lowest optical mode at Γ, in S1: 1.15 THz (38 cm⁻¹). By kinetic energy it is 90% Cl. The arrows give the atoms' displacements, much enlarged and seen along two edges of the cell. Those under 15% of the largest are left out.

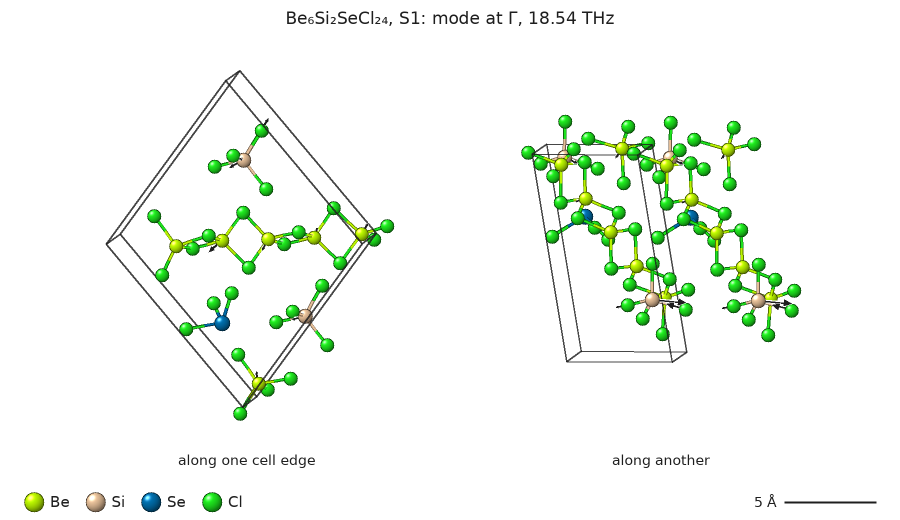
The mode at Γ in which Si carries most of the motion, in S1: 18.54 THz (618 cm⁻¹). By kinetic energy it is 58% Si and 32% Cl. The arrows give the atoms' displacements, much enlarged and seen along two edges of the cell. Those under 15% of the largest are left out.

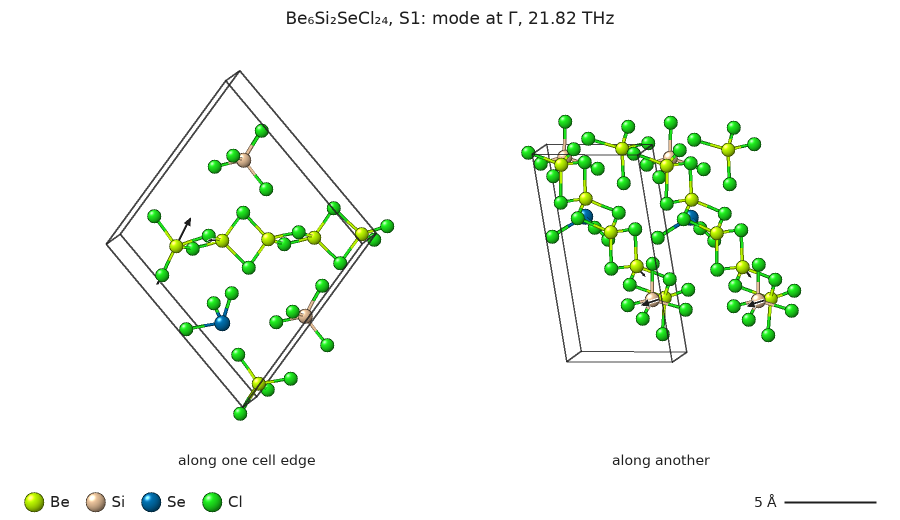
The highest mode at Γ, in S1: 21.82 THz (728 cm⁻¹). By kinetic energy it is 86% Be and 13% Cl. The arrows give the atoms' displacements, much enlarged and seen along two edges of the cell. Those under 15% of the largest are left out.

## S2, at 0.0 meV/atom

Harmonic phonons, in a supercell of 66 atoms: the mean frequency is 7.78 THz and the highest 21.61 THz.
This small supercell only interpolates most wave vectors, so imaginary modes in it are weak evidence of instability. They came out at q = (0, 0.5, 0), 0.74i THz (its cell is too large to follow); q = (0, 0.5, 0.5), 0.70i THz (its cell is too large to follow); q = (0.5, 0, 0), 0.53i THz (its cell is too large to follow); q = (0.5, 0, 0.5), 0.50i THz (its cell is too large to follow).
On the mesh, 0.8% of the modes came out below 0.3i THz. Imaginary modes count as real in what follows.
The zero-point energy is 48.3 meV/atom. The vibrational free energy is -6.1 meV/atom at 300 K and -294.6 at 900 K, with entropies of 3.81 and 6.87 k per atom.

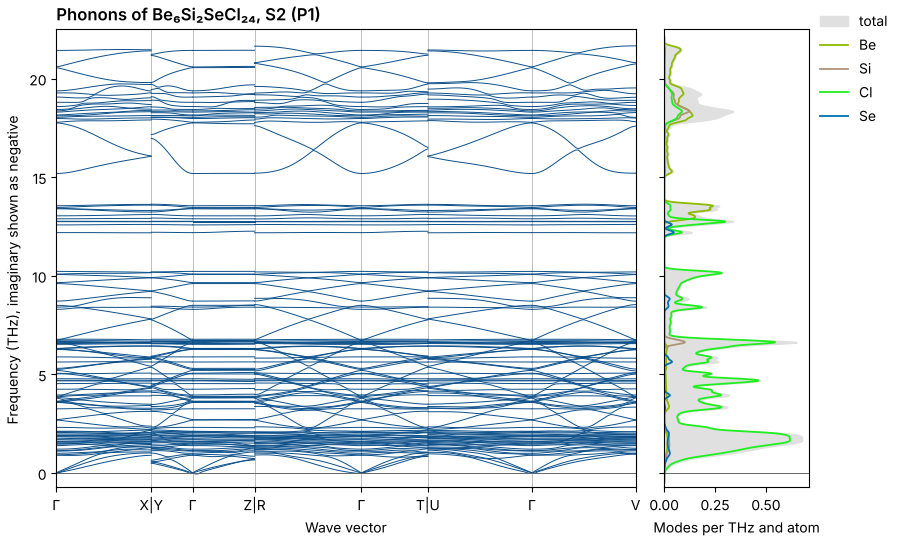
The phonon dispersion of S2, at 0.0 meV/atom, and its density of states by element, from finite displacements in a supercell of 528 atoms in the learned potential, with no splitting of longitudinal and transverse optical modes at Γ. No branch is imaginary by more than 0.1i THz. The search's smaller supercell had given 0.74i THz at q = (0, 0.5, 0), which this one doesn't bear out. The top tenth of the frequency range, which ends near 21.7 THz, is 88% Be by kinetic energy, and the lowest 15% of the modes are 87% Cl.

## S4, at +0.7 meV/atom

Harmonic phonons, in a supercell of 66 atoms: the mean frequency is 7.76 THz and the highest 21.38 THz.
This small supercell only interpolates most wave vectors, so imaginary modes in it are weak evidence of instability. They came out at q = (0, 0.5, 0), 1.27i THz (its cell is too large to follow); q = (0, 0.5, 0.5), 1.26i THz (its cell is too large to follow); q = (0.5, 0, 0.5), 0.98i THz (its cell is too large to follow); q = (0.5, 0, 0), 0.90i THz (its cell is too large to follow).
On the mesh, 0.9% of the modes came out below 0.3i THz. Imaginary modes count as real in what follows.
The zero-point energy is 48.3 meV/atom. The vibrational free energy is -5.9 meV/atom at 300 K and -293.9 at 900 K, with entropies of 3.80 and 6.86 k per atom.

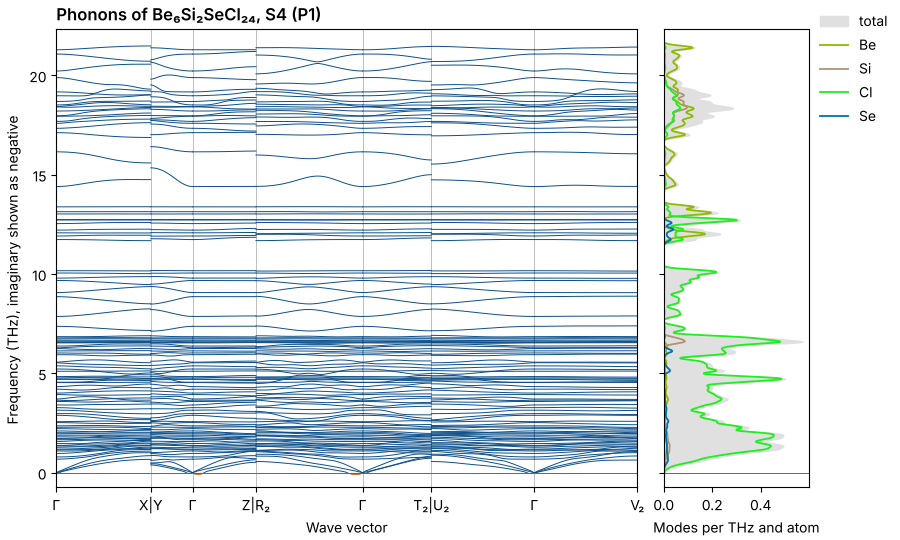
The phonon dispersion of S4, at +0.7 meV/atom, and its density of states by element, from finite displacements in a supercell of 528 atoms in the learned potential, with no splitting of longitudinal and transverse optical modes at Γ. No branch is imaginary by more than 0.1i THz. The search's smaller supercell had given 1.27i THz at q = (0, 0.5, 0), which this one doesn't bear out. The top tenth of the frequency range, which ends near 21.5 THz, is 84% Be by kinetic energy, and the lowest 15% of the modes are 88% Cl.
